# Raman spectrum: Na2Li2TiSiF12, polymorph S40

The nominal charges in Na2Li2TiSiF12 are Na +1, Li +1, Ti +4, Si +4 and F -1.

## The Raman tensors

A vibration scatters light if it changes the polarisability. The modes are from r²SCAN+rVV10. Third-order perturbation theory in r²SCAN, in our DFT code, gives how a shift of each atom changes the cell's polarisability. It bounds its own error by the change between its k-meshes and by a sum rule.

It returned these slopes of the polarisability in Å², for a shift of each atom along each axis, and 0.105 Å² as the bound on any one's error. They were then made to sum to zero over the atoms, and averaged over the symmetry.

| Atom | Shift | xx | yy | zz | yz | xz | xy |
| --- | --- | --- | --- | --- | --- | --- | --- |
| Li1 | x | -0.2809 | 0.1632 | -0.0399 | -0.1428 | -0.0335 | -0.2967 |
| Li1 | y | -0.1545 | 0.0097 | 0.2453 | -0.0369 | -0.2015 | -0.2161 |
| Li1 | z | 0.0728 | -0.0529 | 0.0195 | 0.0337 | 0.0236 | 0.1466 |
| Li2 | x | -0.2809 | 0.1632 | -0.0399 | 0.1428 | -0.0335 | 0.2967 |
| Li2 | y | 0.1545 | -0.0097 | -0.2453 | -0.0369 | 0.2015 | -0.2161 |
| Li2 | z | 0.0728 | -0.0529 | 0.0195 | -0.0337 | 0.0236 | -0.1466 |
| Li3 | x | -0.0274 | 0.1942 | -0.0159 | -0.0863 | -0.0015 | -0.2470 |
| Li3 | y | 0.2170 | -0.0124 | -0.1943 | 0.0131 | 0.0812 | 0.1484 |
| Li3 | z | -0.0235 | 0.0605 | 0.0409 | -0.0049 | -0.0006 | -0.0854 |
| Li4 | x | -0.0274 | 0.1942 | -0.0159 | 0.0863 | -0.0015 | 0.2470 |
| Li4 | y | -0.2170 | 0.0124 | 0.1943 | 0.0131 | -0.0812 | 0.1484 |
| Li4 | z | -0.0235 | 0.0605 | 0.0409 | 0.0049 | -0.0006 | 0.0854 |
| F1 | x | 1.7372 | 0.2051 | 0.9604 | 0.0864 | 0.1396 | -0.7412 |
| F1 | y | -1.2291 | -2.3060 | -1.8011 | 0.0967 | 0.2413 | 0.2254 |
| F1 | z | 0.3497 | 0.2326 | 0.9491 | -1.1409 | 0.7207 | -0.0773 |
| F2 | x | 1.7372 | 0.2051 | 0.9604 | -0.0864 | 0.1396 | 0.7412 |
| F2 | y | 1.2291 | 2.3060 | 1.8011 | 0.0967 | -0.2413 | 0.2254 |
| F2 | z | 0.3497 | 0.2326 | 0.9491 | 1.1409 | 0.7207 | 0.0773 |
| F3 | x | -1.2136 | -0.5039 | -0.2018 | 0.1119 | 1.0376 | -0.0988 |
| F3 | y | 0.1013 | 0.3796 | -0.2148 | 1.1331 | 0.0665 | -0.2351 |
| F3 | z | 1.5455 | 1.5519 | 2.6966 | -0.1924 | -0.0834 | 0.0597 |
| F4 | x | 1.0612 | 0.4200 | 0.0500 | 0.0128 | -0.9301 | -0.1565 |
| F4 | y | -0.2049 | -0.1366 | -0.2997 | -1.0561 | 0.1613 | 0.4342 |
| F4 | z | -1.4753 | -1.4134 | -2.4061 | -0.2433 | -0.0430 | 0.0209 |
| F5 | x | -1.2136 | -0.5039 | -0.2018 | -0.1119 | 1.0376 | 0.0988 |
| F5 | y | -0.1013 | -0.3796 | 0.2148 | 1.1331 | -0.0665 | -0.2351 |
| F5 | z | 1.5455 | 1.5519 | 2.6966 | 0.1924 | -0.0834 | -0.0597 |
| F6 | x | 1.0612 | 0.4200 | 0.0500 | -0.0128 | -0.9301 | 0.1565 |
| F6 | y | 0.2049 | 0.1366 | 0.2997 | -1.0561 | -0.1613 | 0.4342 |
| F6 | z | -1.4753 | -1.4134 | -2.4061 | 0.2433 | -0.0430 | -0.0209 |
| F7 | x | 0.4339 | 0.2262 | 0.2460 | 0.0143 | 0.3040 | 0.0398 |
| F7 | y | 0.0013 | 0.1164 | -0.0916 | 0.3497 | 0.0565 | 0.0395 |
| F7 | z | 0.6578 | 0.8426 | 1.3624 | -0.1561 | 0.1615 | 0.0003 |
| F8 | x | 0.7283 | 0.5129 | 0.2763 | 0.0076 | -0.0382 | -0.2668 |
| F8 | y | -0.5995 | -1.1718 | -0.8503 | -0.0951 | 0.0485 | 0.2479 |
| F8 | z | -0.1992 | -0.1940 | -0.2660 | -0.3275 | 0.1127 | -0.0107 |
| F9 | x | 0.7283 | 0.5129 | 0.2763 | -0.0076 | -0.0382 | 0.2668 |
| F9 | y | 0.5995 | 1.1718 | 0.8503 | -0.0951 | -0.0485 | 0.2479 |
| F9 | z | -0.1992 | -0.1940 | -0.2660 | 0.3275 | 0.1127 | 0.0107 |
| F10 | x | -0.3212 | -0.2013 | -0.2592 | 0.0036 | -0.2806 | -0.1027 |
| F10 | y | -0.1155 | -0.2639 | -0.0237 | -0.3740 | -0.0491 | -0.1252 |
| F10 | z | -0.6760 | -0.8283 | -1.3980 | 0.0145 | -0.1885 | -0.0082 |
| F11 | x | -1.2120 | -0.8057 | -0.6367 | 0.0070 | 0.0676 | -0.2908 |
| F11 | y | -0.2950 | -0.6626 | -0.5609 | 0.0507 | 0.0771 | -0.3929 |
| F11 | z | 0.2106 | 0.2848 | 0.2874 | -0.2383 | -0.2613 | 0.0226 |
| F12 | x | -1.2120 | -0.8057 | -0.6367 | -0.0070 | 0.0676 | 0.2908 |
| F12 | y | 0.2950 | 0.6626 | 0.5609 | 0.0507 | -0.0771 | -0.3929 |
| F12 | z | 0.2106 | 0.2848 | 0.2874 | 0.2383 | -0.2613 | -0.0226 |
| F13 | x | -0.6488 | -0.4857 | -0.3104 | 0.0067 | 0.0687 | -0.4453 |
| F13 | y | -0.7103 | -1.6752 | -0.4567 | 0.0955 | -0.0399 | -0.4054 |
| F13 | z | 0.1569 | 0.1852 | 0.2517 | -0.2967 | -0.1475 | 0.0687 |
| F14 | x | -0.6488 | -0.4857 | -0.3104 | -0.0067 | 0.0687 | 0.4453 |
| F14 | y | 0.7103 | 1.6752 | 0.4567 | 0.0955 | 0.0399 | -0.4054 |
| F14 | z | 0.1569 | 0.1852 | 0.2517 | 0.2967 | -0.1475 | -0.0687 |
| F15 | x | -2.5617 | -1.0933 | -1.5702 | -0.0676 | 0.0081 | 0.1905 |
| F15 | y | 0.1109 | 1.4068 | 1.0176 | -0.1549 | -0.2052 | -0.5340 |
| F15 | z | -0.2195 | -0.4508 | -1.0595 | 0.6434 | -1.0262 | 0.0999 |
| F16 | x | -2.5617 | -1.0933 | -1.5702 | 0.0676 | 0.0081 | -0.1905 |
| F16 | y | -0.1109 | -1.4068 | -1.0176 | -0.1549 | 0.2052 | -0.5340 |
| F16 | z | -0.2195 | -0.4508 | -1.0595 | -0.6434 | -1.0262 | -0.0999 |
| F17 | x | -1.5678 | -0.2581 | -0.5590 | -0.1130 | -0.1423 | 0.4641 |
| F17 | y | 1.0265 | 2.1588 | 1.1555 | -0.0134 | -0.0781 | -0.0294 |
| F17 | z | -0.2141 | -0.1861 | -0.6278 | 0.7401 | -0.4151 | -0.0779 |
| F18 | x | -1.5678 | -0.2581 | -0.5590 | 0.1130 | -0.1423 | -0.4641 |
| F18 | y | -1.0265 | -2.1588 | -1.1555 | -0.0134 | 0.0781 | -0.0294 |
| F18 | z | -0.2141 | -0.1861 | -0.6278 | -0.7401 | -0.4151 | 0.0779 |
| F19 | x | 2.6148 | 0.8111 | 1.1317 | 0.0940 | 0.1294 | 0.0209 |
| F19 | y | -0.2680 | -1.6863 | -0.8466 | 0.1138 | 0.0578 | 0.3046 |
| F19 | z | 0.2085 | 0.2802 | 0.6840 | -0.5177 | 0.7759 | 0.0468 |
| F20 | x | 2.6148 | 0.8111 | 1.1317 | -0.0940 | 0.1294 | -0.0209 |
| F20 | y | 0.2680 | 1.6863 | 0.8466 | 0.1138 | -0.0578 | 0.3046 |
| F20 | z | 0.2085 | 0.2802 | 0.6840 | 0.5177 | 0.7759 | -0.0468 |
| F21 | x | 1.2018 | 0.7000 | 0.5640 | 0.0161 | -0.1295 | -0.2403 |
| F21 | y | -0.4058 | -0.9301 | -0.2303 | -0.0910 | 0.0037 | 0.3537 |
| F21 | z | -0.2224 | -0.2167 | -0.3415 | -0.1721 | 0.2891 | 0.0500 |
| F22 | x | 1.2018 | 0.7000 | 0.5640 | -0.0161 | -0.1295 | 0.2403 |
| F22 | y | 0.4058 | 0.9301 | 0.2303 | -0.0910 | -0.0037 | 0.3537 |
| F22 | z | -0.2224 | -0.2167 | -0.3415 | 0.1721 | 0.2891 | -0.0500 |
| F23 | x | -0.3212 | -0.2013 | -0.2592 | -0.0036 | -0.2806 | 0.1027 |
| F23 | y | 0.1155 | 0.2639 | 0.0237 | -0.3740 | 0.0491 | -0.1252 |
| F23 | z | -0.6760 | -0.8283 | -1.3980 | -0.0145 | -0.1885 | 0.0082 |
| F24 | x | 0.4339 | 0.2262 | 0.2460 | -0.0143 | 0.3040 | -0.0398 |
| F24 | y | -0.0013 | -0.1164 | 0.0916 | 0.3497 | -0.0565 | 0.0395 |
| F24 | z | 0.6578 | 0.8426 | 1.3624 | 0.1561 | 0.1615 | -0.0003 |
| Na1 | x | 0.0529 | -0.1317 | 0.2602 | -0.0279 | -0.0531 | -0.0622 |
| Na1 | y | -0.0354 | 0.0893 | -0.0468 | 0.0696 | 0.0139 | 0.2652 |
| Na1 | z | -0.1586 | -0.0585 | 0.1416 | -0.0573 | -0.0996 | 0.0351 |
| Na2 | x | 0.0742 | 0.0123 | -0.1735 | 0.0420 | 0.0807 | 0.1664 |
| Na2 | y | -0.0685 | -0.1523 | 0.0843 | 0.0255 | -0.0431 | 0.0938 |
| Na2 | z | 0.1054 | 0.0811 | -0.1712 | -0.0590 | 0.1022 | -0.0124 |
| Na3 | x | 0.0529 | -0.1317 | 0.2602 | 0.0279 | -0.0531 | 0.0622 |
| Na3 | y | 0.0354 | -0.0893 | 0.0468 | 0.0696 | -0.0139 | 0.2652 |
| Na3 | z | -0.1586 | -0.0585 | 0.1416 | 0.0573 | -0.0996 | -0.0351 |
| Na4 | x | 0.0742 | 0.0123 | -0.1735 | -0.0420 | 0.0807 | -0.1664 |
| Na4 | y | 0.0685 | 0.1523 | -0.0843 | 0.0255 | 0.0431 | 0.0938 |
| Na4 | z | 0.1054 | 0.0811 | -0.1712 | 0.0590 | 0.1022 | 0.0124 |
| Si1 | x | -0.0145 | 0.0891 | 0.0423 | -0.0078 | -0.0061 | 0.0564 |
| Si1 | y | 0.0213 | 0.4083 | -0.5135 | 0.0364 | 0.1666 | 0.1966 |
| Si1 | z | 0.0401 | -0.0816 | 0.0498 | -0.0685 | -0.0282 | -0.0663 |
| Si2 | x | -0.0145 | 0.0891 | 0.0423 | 0.0078 | -0.0061 | -0.0564 |
| Si2 | y | -0.0213 | -0.4083 | 0.5135 | 0.0364 | -0.1666 | 0.1966 |
| Si2 | z | 0.0401 | -0.0816 | 0.0498 | 0.0685 | -0.0282 | 0.0663 |
| Ti1 | x | -0.0565 | 0.1456 | 0.2356 | -0.0025 | -0.2211 | -0.5274 |
| Ti1 | y | 0.2693 | -0.2031 | -0.3741 | -0.1628 | 0.1737 | -0.3711 |
| Ti1 | z | -0.1587 | -0.0366 | -0.2130 | -0.3145 | 0.1077 | -0.2233 |
| Ti2 | x | -0.0565 | 0.1456 | 0.2356 | 0.0025 | -0.2211 | 0.5274 |
| Ti2 | y | -0.2693 | 0.2031 | 0.3741 | -0.1628 | -0.1737 | -0.3711 |
| Ti2 | z | -0.1587 | -0.0366 | -0.2130 | 0.3145 | 0.1077 | 0.2233 |

Summing over the atoms with a mode's eigenvector, over the roots of the masses, gives its Raman tensor, in Å²/√amu. A degenerate mode has one for each partner.

| cm⁻¹ | Symmetry | xx | yy | zz | yz | xz | xy |
| --- | --- | --- | --- | --- | --- | --- | --- |
| 83.2 | A″ | 0.000 | 0.000 | 0.000 | 0.022 | 0.000 | 0.008 |
| 85.9 | A′ | -0.012 | 0.001 | 0.018 | 0.000 | -0.003 | 0.000 |
| 86.1 | A″ | 0.000 | 0.000 | 0.000 | 0.003 | 0.000 | -0.046 |
| 96.9 | A′ | -0.037 | -0.028 | -0.005 | 0.000 | 0.002 | 0.000 |
| 100.2 | A′ | 0.032 | 0.060 | 0.017 | 0.000 | 0.026 | 0.000 |
| 101.9 | A″ | 0.000 | 0.000 | 0.000 | 0.016 | 0.000 | 0.028 |
| 117.1 | A′ | -0.002 | 0.066 | -0.053 | 0.000 | 0.024 | 0.000 |
| 122.1 | A′ | 0.048 | -0.062 | 0.025 | 0.000 | -0.019 | 0.000 |
| 123.9 | A″ | 0.000 | 0.000 | 0.000 | -0.002 | 0.000 | -0.047 |
| 126.6 | A″ | 0.000 | 0.000 | 0.000 | -0.005 | 0.000 | -0.022 |
| 130.9 | A″ | 0.000 | 0.000 | 0.000 | 0.013 | 0.000 | 0.019 |
| 133.0 | A′ | -0.027 | -0.073 | 0.010 | 0.000 | 0.009 | 0.000 |
| 136.0 | A′ | -0.059 | 0.017 | -0.021 | 0.000 | -0.011 | 0.000 |
| 137.1 | A″ | 0.000 | 0.000 | 0.000 | 0.015 | 0.000 | 0.072 |
| 143.0 | A′ | -0.011 | 0.021 | -0.017 | 0.000 | -0.005 | 0.000 |
| 144.7 | A″ | 0.000 | 0.000 | 0.000 | 0.012 | 0.000 | -0.060 |
| 147.1 | A′ | 0.008 | 0.016 | 0.008 | 0.000 | -0.008 | 0.000 |
| 152.9 | A′ | 0.057 | -0.006 | 0.007 | 0.000 | 0.001 | 0.000 |
| 153.5 | A″ | 0.000 | 0.000 | 0.000 | 0.035 | 0.000 | 0.021 |
| 156.8 | A′ | 0.054 | 0.044 | 0.049 | 0.000 | -0.048 | 0.000 |
| 157.1 | A″ | 0.000 | 0.000 | 0.000 | -0.022 | 0.000 | -0.034 |
| 160.3 | A″ | 0.000 | 0.000 | 0.000 | 0.008 | 0.000 | 0.039 |
| 166.6 | A″ | 0.000 | 0.000 | 0.000 | 0.042 | 0.000 | 0.004 |
| 170.0 | A″ | 0.000 | 0.000 | 0.000 | -0.024 | 0.000 | -0.040 |
| 175.0 | A′ | -0.009 | 0.056 | -0.006 | 0.000 | 0.003 | 0.000 |
| 178.6 | A″ | 0.000 | 0.000 | 0.000 | 0.044 | 0.000 | -0.031 |
| 178.8 | A′ | 0.040 | 0.059 | -0.018 | 0.000 | 0.023 | 0.000 |
| 183.9 | A″ | 0.000 | 0.000 | 0.000 | -0.058 | 0.000 | -0.037 |
| 186.6 | A′ | -0.113 | 0.045 | 0.050 | 0.000 | -0.049 | 0.000 |
| 194.5 | A″ | 0.000 | 0.000 | 0.000 | -0.021 | 0.000 | -0.098 |
| 198.9 | A″ | 0.000 | 0.000 | 0.000 | 0.009 | 0.000 | -0.003 |
| 201.7 | A′ | -0.067 | 0.043 | 0.047 | 0.000 | -0.038 | 0.000 |
| 203.6 | A″ | 0.000 | 0.000 | 0.000 | -0.052 | 0.000 | 0.012 |
| 206.0 | A′ | -0.164 | 0.085 | -0.091 | 0.000 | 0.046 | 0.000 |
| 211.0 | A″ | 0.000 | 0.000 | 0.000 | 0.018 | 0.000 | -0.008 |
| 211.5 | A′ | -0.018 | 0.029 | -0.037 | 0.000 | -0.023 | 0.000 |
| 220.7 | A″ | 0.000 | 0.000 | 0.000 | 0.011 | 0.000 | -0.059 |
| 221.7 | A′ | 0.050 | -0.078 | -0.011 | 0.000 | -0.022 | 0.000 |
| 233.9 | A′ | -0.170 | 0.163 | -0.025 | 0.000 | -0.018 | 0.000 |
| 247.0 | A″ | 0.000 | 0.000 | 0.000 | -0.038 | 0.000 | 0.050 |
| 253.2 | A′ | 0.019 | -0.012 | 0.066 | 0.000 | 0.086 | 0.000 |
| 259.0 | A″ | 0.000 | 0.000 | 0.000 | 0.057 | 0.000 | -0.005 |
| 261.0 | A″ | 0.000 | 0.000 | 0.000 | 0.050 | 0.000 | 0.097 |
| 262.0 | A′ | 0.238 | -0.273 | 0.044 | 0.000 | 0.247 | 0.000 |
| 269.2 | A′ | 0.080 | -0.053 | -0.008 | 0.000 | 0.027 | 0.000 |
| 272.3 | A″ | 0.000 | 0.000 | 0.000 | 0.072 | 0.000 | -0.050 |
| 273.3 | A′ | -0.050 | 0.109 | -0.034 | 0.000 | -0.066 | 0.000 |
| 277.2 | A″ | 0.000 | 0.000 | 0.000 | 0.032 | 0.000 | 0.043 |
| 279.3 | A′ | 0.007 | 0.070 | -0.086 | 0.000 | -0.113 | 0.000 |
| 283.0 | A″ | 0.000 | 0.000 | 0.000 | -0.168 | 0.000 | 0.073 |
| 288.0 | A″ | 0.000 | 0.000 | 0.000 | 0.011 | 0.000 | -0.029 |
| 293.5 | A′ | -0.150 | 0.039 | 0.108 | 0.000 | 0.082 | 0.000 |
| 296.5 | A′ | 0.123 | -0.001 | -0.057 | 0.000 | -0.197 | 0.000 |
| 302.8 | A′ | -0.061 | 0.042 | -0.040 | 0.000 | -0.067 | 0.000 |
| 306.9 | A″ | 0.000 | 0.000 | 0.000 | -0.483 | 0.000 | 0.221 |
| 312.3 | A′ | -0.353 | -0.064 | 0.349 | 0.000 | 0.496 | 0.000 |
| 313.8 | A″ | 0.000 | 0.000 | 0.000 | -0.167 | 0.000 | -0.038 |
| 324.6 | A′ | 0.348 | -0.353 | -0.063 | 0.000 | -0.168 | 0.000 |
| 326.9 | A″ | 0.000 | 0.000 | 0.000 | 0.302 | 0.000 | 0.066 |
| 347.0 | A″ | 0.000 | 0.000 | 0.000 | -0.075 | 0.000 | 0.163 |
| 352.0 | A′ | 0.152 | -0.088 | -0.048 | 0.000 | -0.011 | 0.000 |
| 367.4 | A′ | 0.147 | -0.164 | 0.041 | 0.000 | 0.066 | 0.000 |
| 372.4 | A″ | 0.000 | 0.000 | 0.000 | -0.206 | 0.000 | -0.098 |
| 380.5 | A′ | -0.062 | 0.044 | -0.061 | 0.000 | -0.117 | 0.000 |
| 383.8 | A″ | 0.000 | 0.000 | 0.000 | 0.029 | 0.000 | -0.116 |
| 395.2 | A′ | 0.000 | 0.061 | 0.020 | 0.000 | -0.057 | 0.000 |
| 396.1 | A″ | 0.000 | 0.000 | 0.000 | -0.053 | 0.000 | -0.003 |
| 401.8 | A′ | -0.301 | 0.133 | -0.117 | 0.000 | -0.014 | 0.000 |
| 402.4 | A″ | 0.000 | 0.000 | 0.000 | -0.027 | 0.000 | 0.000 |
| 404.2 | A′ | 0.167 | -0.138 | 0.075 | 0.000 | 0.002 | 0.000 |
| 407.4 | A″ | 0.000 | 0.000 | 0.000 | 0.158 | 0.000 | 0.077 |
| 411.4 | A″ | 0.000 | 0.000 | 0.000 | -0.273 | 0.000 | 0.015 |
| 412.2 | A′ | -0.317 | 0.082 | 0.103 | 0.000 | -0.125 | 0.000 |
| 417.1 | A″ | 0.000 | 0.000 | 0.000 | 0.018 | 0.000 | -0.048 |
| 425.3 | A′ | -0.262 | -0.032 | 0.005 | 0.000 | -0.161 | 0.000 |
| 462.7 | A′ | -0.061 | 0.292 | -0.058 | 0.000 | 0.007 | 0.000 |
| 462.8 | A″ | 0.000 | 0.000 | 0.000 | 0.108 | 0.000 | 0.149 |
| 471.4 | A′ | 0.072 | -0.004 | 0.024 | 0.000 | 0.056 | 0.000 |
| 479.1 | A″ | 0.000 | 0.000 | 0.000 | 0.078 | 0.000 | -0.243 |
| 480.4 | A′ | -0.037 | -0.041 | 0.066 | 0.000 | 0.111 | 0.000 |
| 484.9 | A″ | 0.000 | 0.000 | 0.000 | -0.024 | 0.000 | 0.038 |
| 487.2 | A′ | -0.251 | -0.068 | 0.261 | 0.000 | 0.027 | 0.000 |
| 492.1 | A″ | 0.000 | 0.000 | 0.000 | 0.053 | 0.000 | 0.023 |
| 493.2 | A′ | -0.181 | -0.042 | 0.078 | 0.000 | -0.165 | 0.000 |
| 503.1 | A″ | 0.000 | 0.000 | 0.000 | -0.033 | 0.000 | 0.113 |
| 507.3 | A″ | 0.000 | 0.000 | 0.000 | -0.062 | 0.000 | -0.082 |
| 508.0 | A′ | 0.021 | 0.053 | -0.069 | 0.000 | 0.000 | 0.000 |
| 509.2 | A′ | 0.124 | 0.159 | 0.146 | 0.000 | 0.078 | 0.000 |
| 539.0 | A″ | 0.000 | 0.000 | 0.000 | 0.000 | 0.000 | -0.020 |
| 564.9 | A′ | 0.103 | 0.128 | 0.105 | 0.000 | -0.004 | 0.000 |
| 584.5 | A″ | 0.000 | 0.000 | 0.000 | -0.020 | 0.000 | -0.220 |
| 588.2 | A′ | -0.384 | -0.304 | -0.291 | 0.000 | -0.052 | 0.000 |
| 611.1 | A″ | 0.000 | 0.000 | 0.000 | 0.078 | 0.000 | 0.114 |
| 614.2 | A′ | -1.039 | -0.903 | -1.030 | 0.000 | 0.031 | 0.000 |
| 628.9 | A″ | 0.000 | 0.000 | 0.000 | 0.060 | 0.000 | 0.080 |
| 630.2 | A″ | 0.000 | 0.000 | 0.000 | 0.139 | 0.000 | 0.048 |
| 633.5 | A′ | -1.021 | -1.019 | -1.232 | 0.000 | 0.046 | 0.000 |
| 660.9 | A″ | 0.000 | 0.000 | 0.000 | -0.002 | 0.000 | 0.029 |
| 663.9 | A′ | 0.761 | 0.873 | 0.787 | 0.000 | 0.008 | 0.000 |
| 714.0 | A′ | -0.023 | -0.137 | -0.004 | 0.000 | -0.017 | 0.000 |
| 730.1 | A″ | 0.000 | 0.000 | 0.000 | 0.021 | 0.000 | -0.050 |
| 730.6 | A′ | 0.019 | 0.039 | -0.006 | 0.000 | 0.008 | 0.000 |
| 763.8 | A″ | 0.000 | 0.000 | 0.000 | -0.032 | 0.000 | -0.029 |
| 764.7 | A′ | -0.094 | -0.240 | 0.150 | 0.000 | -0.057 | 0.000 |
| 777.3 | A″ | 0.000 | 0.000 | 0.000 | 0.018 | 0.000 | 0.135 |

## The lines of a powder

A powder sees only a tensor's mean a and its anisotropy γ, summed in squares over any partners. The activity, here for each primitive cell, is 45a² + 7γ², and the depolarisation ratio is 3γ²/(45a² + 4γ²), which is 0.75 unless the mode keeps the whole symmetry. For the strongest line, at 633 cm⁻¹ (A′), a² = 1.1893 and γ² = 0.0514 Å⁴/amu, so 45a² + 7γ² = 53.88. A line's area is the activity times (ν₀ − ν)⁴ (n + 1)/ν, where ν₀ is the laser's 18,797 cm⁻¹ and n is the mode's occupation, here 0.050 at 300 K. These modes include polar ones. Light that is sent straight back makes a wave along its own path, whose field mixes those modes and moves some of their scattering to other frequencies. So the waves were found for 300 directions, and each one's scattering was shared among the modes that it is made of, with a weight of 1/(1 + (Δ/15 cm⁻¹)⁴) for its distance Δ from each. That usually lowers a polar line's activity, and mixing can raise it. The depolarisation ratios are those of the plain tensors. For this line the activity that is seen becomes 44.37. As the share of the light that is sent straight back, this line's is 12.0 × 10⁻⁹ per cm and steradian.

| cm⁻¹ | Symmetry | a² | γ² | Activity (Å⁴/amu) | Activity seen | Depolarisation | Area (strongest = 100) | Kinetic energy and motion |
| --- | --- | --- | --- | --- | --- | --- | --- | --- |
| 83.2 | A″ | 0 | 0.0016 | 0.0115 | 0.0114 | 0.75 | 0.6 | F 60%, Na 16% |
| 85.9 | A′ | 0 | 0.0007 | 0.0052 | 0.0148 | 0.69 | 0.8 | F 63% |
| 86.1 | A″ | 0 | 0.0062 | 0.0437 | 0.0321 | 0.75 | 1.7 | F 62%, Ti 17% |
| 96.9 | A′ | 0.0005 | 0.0008 | 0.0301 | 0.0301 | 0.09 | 1.3 | F 74% |
| 100.2 | A′ | 0.0013 | 0.0034 | 0.0832 | 0.0827 | 0.14 | 3.3 | F 71% |
| 101.9 | A″ | 0 | 0.0031 | 0.0220 | 0.0218 | 0.75 | 0.8 | F 59%, Na 26% |
| 117.1 | A′ | 0 | 0.0124 | 0.0874 | 0.0964 | 0.74 | 2.9 | F 65%, Ti 15% |
| 122.1 | A′ | 0 | 0.0111 | 0.0785 | 0.0723 | 0.74 | 2.0 | F 65%, Na 21% |
| 123.9 | A″ | 0 | 0.0068 | 0.0473 | 0.0449 | 0.75 | 1.2 | F 83% |
| 126.6 | A″ | 0 | 0.0015 | 0.0105 | 0.0101 | 0.75 | 0.3 | F 76%, Na 18% |
| 130.9 | A″ | 0 | 0.0015 | 0.0106 | 0.0115 | 0.75 | 0.3 | F 90% |
| 133.0 | A′ | 0.0009 | 0.0053 | 0.0777 | 0.0758 | 0.26 | 1.8 | F 89% |
| 136.0 | A′ | 0.0004 | 0.0048 | 0.0530 | 0.0521 | 0.37 | 1.2 | F 79%, Na 20% |
| 137.1 | A″ | 0 | 0.0161 | 0.112 | 0.112 | 0.75 | 2.6 | F 77% |
| 143.0 | A′ | 0 | 0.0013 | 0.0096 | 0.0148 | 0.73 | 0.3 | F 87% |
| 144.7 | A″ | 0 | 0.0111 | 0.0777 | 0.0756 | 0.75 | 1.6 | F 82% |
| 147.1 | A′ | 0.0001 | 0.0003 | 0.0068 | 0.0103 | 0.14 | 0.2 | F 91% |
| 152.9 | A′ | 0.0004 | 0.0033 | 0.0398 | 0.0410 | 0.34 | 0.8 | F 51%, Na 46% |
| 153.5 | A″ | 0 | 0.0050 | 0.0352 | 0.0402 | 0.75 | 0.8 | F 64% |
| 156.8 | A′ | 0.0024 | 0.0071 | 0.157 | 0.123 | 0.16 | 2.2 | F 63%, Na 34% |
| 157.1 | A″ | 0 | 0.0048 | 0.0338 | 0.0599 | 0.75 | 1.1 | F 82% |
| 160.3 | A″ | 0 | 0.0048 | 0.0336 | 0.0331 | 0.75 | 0.6 | F 83% |
| 166.6 | A″ | 0 | 0.0053 | 0.0369 | 0.0352 | 0.75 | 0.6 | F 56%, Na 34% |
| 170.0 | A″ | 0 | 0.0066 | 0.0462 | 0.0551 | 0.75 | 0.9 | Na 57%, F 39% |
| 175.0 | A′ | 0.0002 | 0.0040 | 0.0370 | 0.0519 | 0.49 | 0.8 | Na 77%, F 20% |
| 178.6 | A″ | 0 | 0.0088 | 0.0613 | 0.0609 | 0.75 | 0.9 | F 54%, Na 44% |
| 178.8 | A′ | 0.0007 | 0.0064 | 0.0773 | 0.0688 | 0.33 | 1.0 | F 52%, Na 45% |
| 183.9 | A″ | 0 | 0.0141 | 0.0986 | 0.0928 | 0.75 | 1.3 | F 63%, Na 30% |
| 186.6 | A′ | 0 | 0.0329 | 0.232 | 0.201 | 0.74 | 2.7 | F 80%, Na 15% |
| 194.5 | A″ | 0 | 0.0300 | 0.210 | 0.215 | 0.75 | 2.7 | F 57%, Na 36% |
| 198.9 | A″ | 0 | 0.0003 | 0.0018 | 0.0029 | 0.75 | 0.0 | F 61%, Na 36% |
| 201.7 | A′ | 0.0001 | 0.0168 | 0.120 | 0.0901 | 0.72 | 1.1 | Na 70%, F 26% |
| 203.6 | A″ | 0 | 0.0085 | 0.0597 | 0.0949 | 0.75 | 1.1 | Na 57%, F 41% |
| 206.0 | A′ | 0.0032 | 0.0552 | 0.531 | 0.484 | 0.45 | 5.6 | F 81% |
| 211.0 | A″ | 0 | 0.0012 | 0.0081 | 0.0082 | 0.75 | 0.1 | Na 53%, F 44% |
| 211.5 | A′ | 0.0001 | 0.0051 | 0.0390 | 0.0746 | 0.64 | 0.8 | Na 64%, F 32% |
| 220.7 | A″ | 0 | 0.0109 | 0.0761 | 0.0942 | 0.75 | 1.0 | Na 73%, F 22% |
| 221.7 | A′ | 0.0002 | 0.0137 | 0.103 | 0.213 | 0.66 | 2.2 | F 58%, Na 33% |
| 233.9 | A′ | 0.0001 | 0.0848 | 0.599 | 0.410 | 0.74 | 3.9 | F 51%, Na 43% |
| 247.0 | A″ | 0 | 0.0117 | 0.0822 | 0.0812 | 0.75 | 0.7 | Li 60%, F 32% |
| 253.2 | A′ | 0.0006 | 0.0267 | 0.213 | 0.242 | 0.60 | 2.0 | Li 68%, F 25% |
| 259.0 | A″ | 0 | 0.0098 | 0.0686 | 0.194 | 0.75 | 1.6 | F 64%, Ti 18% |
| 261.0 | A″ | 0 | 0.0357 | 0.250 | 0.453 | 0.75 | 3.6 | F 86% |
| 262.0 | A′ | 0 | 0.383 | 2.68 | 2.21 | 0.75 | 17.4 | F 76% |
| 269.2 | A′ | 0 | 0.0160 | 0.114 | 0.182 | 0.73 | 1.4 | F 76% |
| 272.3 | A″ | 0 | 0.0231 | 0.162 | 0.153 | 0.75 | 1.1 | F 79% |
| 273.3 | A′ | 0.0001 | 0.0361 | 0.256 | 0.180 | 0.73 | 1.3 | F 91% |
| 277.2 | A″ | 0 | 0.0085 | 0.0596 | 0.0628 | 0.75 | 0.5 | F 89% |
| 279.3 | A′ | 0 | 0.0567 | 0.397 | 0.502 | 0.75 | 3.6 | F 93% |
| 283.0 | A″ | 0 | 0.100 | 0.702 | 0.656 | 0.75 | 4.6 | F 69%, Li 20% |
| 288.0 | A″ | 0 | 0.0028 | 0.0199 | 0.0391 | 0.75 | 0.3 | F 91% |
| 293.5 | A′ | 0 | 0.0740 | 0.518 | 0.550 | 0.75 | 3.6 | F 85% |
| 296.5 | A′ | 0.0005 | 0.142 | 1.02 | 1.03 | 0.72 | 6.7 | F 69%, Li 17% |
| 302.8 | A′ | 0.0004 | 0.0222 | 0.173 | 0.701 | 0.62 | 4.4 | F 77% |
| 306.9 | A″ | 0 | 0.846 | 5.92 | 5.59 | 0.75 | 34.5 | F 86% |
| 312.3 | A′ | 0.0005 | 1.11 | 7.79 | 6.71 | 0.75 | 40.3 | F 92% |
| 313.8 | A″ | 0 | 0.0877 | 0.614 | 1.37 | 0.75 | 8.2 | F 84% |
| 324.6 | A′ | 0.0005 | 0.457 | 3.22 | 2.96 | 0.74 | 16.8 | F 71%, Li 23% |
| 326.9 | A″ | 0 | 0.287 | 2.01 | 1.69 | 0.75 | 9.5 | F 77%, Li 16% |
| 347.0 | A″ | 0 | 0.0971 | 0.680 | 0.476 | 0.75 | 2.5 | Li 66%, F 29% |
| 352.0 | A′ | 0 | 0.0499 | 0.351 | 0.415 | 0.75 | 2.1 | Li 61%, F 36% |
| 367.4 | A′ | 0.0001 | 0.0878 | 0.617 | 0.606 | 0.74 | 2.9 | Li 80%, F 16% |
| 372.4 | A″ | 0 | 0.156 | 1.09 | 0.870 | 0.75 | 4.0 | Li 78%, F 20% |
| 380.5 | A′ | 0.0007 | 0.0523 | 0.397 | 0.372 | 0.65 | 1.7 | Li 50%, F 47% |
| 383.8 | A″ | 0 | 0.0428 | 0.300 | 0.289 | 0.75 | 1.3 | F 50%, Li 47% |
| 395.2 | A′ | 0.0007 | 0.0126 | 0.121 | 0.166 | 0.45 | 0.7 | F 64%, Li 34% |
| 396.1 | A″ | 0 | 0.0086 | 0.0603 | 0.0712 | 0.75 | 0.3 | F 91% |
| 401.8 | A′ | 0.0091 | 0.143 | 1.41 | 0.881 | 0.44 | 3.7 | F 69%, Li 28% |
| 402.4 | A″ | 0 | 0.0023 | 0.0158 | 0.399 | 0.75 | 1.7 | Li 54%, F 42% |
| 404.2 | A′ | 0.0012 | 0.0736 | 0.570 | 0.705 | 0.63 | 2.9 | F 67%, Li 31% |
| 407.4 | A″ | 0 | 0.0932 | 0.652 | 0.628 | 0.75 | 2.6 | F 59%, Li 39% |
| 411.4 | A″ | 0 | 0.224 | 1.57 | 1.21 | 0.75 | 4.9 | F 77%, Li 22% |
| 412.2 | A′ | 0.0019 | 0.215 | 1.59 | 1.72 | 0.68 | 6.9 | F 97% |
| 417.1 | A″ | 0 | 0.0080 | 0.0560 | 0.129 | 0.75 | 0.5 | F 72%, Li 25% |
| 425.3 | A′ | 0.0092 | 0.140 | 1.40 | 1.17 | 0.43 | 4.5 | Li 55%, F 40% |
| 462.7 | A′ | 0.0033 | 0.123 | 1.01 | 0.924 | 0.58 | 3.2 | F 94% |
| 462.8 | A″ | 0 | 0.101 | 0.710 | 0.751 | 0.75 | 2.6 | F 92% |
| 471.4 | A′ | 0.0009 | 0.0137 | 0.137 | 0.189 | 0.43 | 0.6 | F 79% |
| 479.1 | A″ | 0 | 0.195 | 1.37 | 1.35 | 0.75 | 4.4 | F 95% |
| 480.4 | A′ | 0 | 0.0483 | 0.339 | 0.399 | 0.75 | 1.3 | F 87% |
| 484.9 | A″ | 0 | 0.0060 | 0.0418 | 0.115 | 0.75 | 0.4 | F 80% |
| 487.2 | A′ | 0.0004 | 0.204 | 1.45 | 1.36 | 0.73 | 4.3 | F 93% |
| 492.1 | A″ | 0 | 0.0101 | 0.0710 | 0.0783 | 0.75 | 0.2 | F 82% |
| 493.2 | A′ | 0.0023 | 0.132 | 1.03 | 0.975 | 0.62 | 3.1 | F 87% |
| 503.1 | A″ | 0 | 0.0416 | 0.291 | 0.322 | 0.75 | 1.0 | F 93% |
| 507.3 | A″ | 0 | 0.0316 | 0.221 | 0.255 | 0.75 | 0.8 | F 79% |
| 508.0 | A′ | 0 | 0.0119 | 0.0836 | 0.335 | 0.75 | 1.0 | F 89% |
| 509.2 | A′ | 0.0204 | 0.0193 | 1.05 | 0.575 | 0.06 | 1.7 | F 77% |
| 539.0 | A″ | 0 | 0.0012 | 0.0083 | 0.0087 | 0.75 | 0.0 | F 90% |
| 564.9 | A′ | 0.0125 | 0.0006 | 0.569 | 0.421 | 0.00 | 1.1 | F 62%, Ti 36% |
| 584.5 | A″ | 0 | 0.146 | 1.02 | 1.16 | 0.75 | 2.9 | F 60%, Ti 35% |
| 588.2 | A′ | 0.107 | 0.0159 | 4.90 | 3.22 | 0.01 | 8.0 | F 58%, Ti 37% |
| 611.1 | A″ | 0 | 0.0572 | 0.400 | 10.4 | 0.75 | 24.6 | F 75%, Ti 20% |
| 614.2 | A′ | 0.982 | 0.0201 | 44.3 | 32.0 | 0.00 | 75.1 | F 69%, Ti 25% |
| 628.9 | A″ | 0 | 0.0300 | 0.210 | 4.21 | 0.75 | 9.6 | F 75%, Ti 16% |
| 630.2 | A″ | 0 | 0.0651 | 0.456 | 1.82 | 0.75 | 4.1 | F 51%, Ti 42% |
| 633.5 | A′ | 1.19 | 0.0514 | 53.9 | 44.4 | 0.00 | 100.0 | F 76%, Ti 20% |
| 660.9 | A″ | 0 | 0.0025 | 0.0177 | 0.317 | 0.75 | 0.7 | F 97%; stretches Si–F |
| 663.9 | A′ | 0.652 | 0.0105 | 29.4 | 28.3 | 0.00 | 60.0 | F 96%; stretches Si–F |
| 714.0 | A′ | 0.0030 | 0.0165 | 0.250 | 0.135 | 0.25 | 0.3 | Si 58%, F 41%; stretches Si–F |
| 730.1 | A″ | 0 | 0.0087 | 0.0612 | 0.0646 | 0.75 | 0.1 | Si 59%, F 39%; stretches Si–F |
| 730.6 | A′ | 0.0003 | 0.0017 | 0.0248 | 0.0739 | 0.26 | 0.1 | Si 59%, F 39%; stretches Si–F |
| 763.8 | A″ | 0 | 0.0056 | 0.0395 | 0.103 | 0.75 | 0.2 | Si 61%, F 35%; stretches Si–F |
| 764.7 | A′ | 0.0038 | 0.126 | 1.05 | 0.891 | 0.56 | 1.6 | Si 58%, F 39%; stretches Si–F |
| 777.3 | A″ | 0 | 0.0555 | 0.388 | 0.172 | 0.75 | 0.3 | Si 51%, F 41%; stretches Si–F |

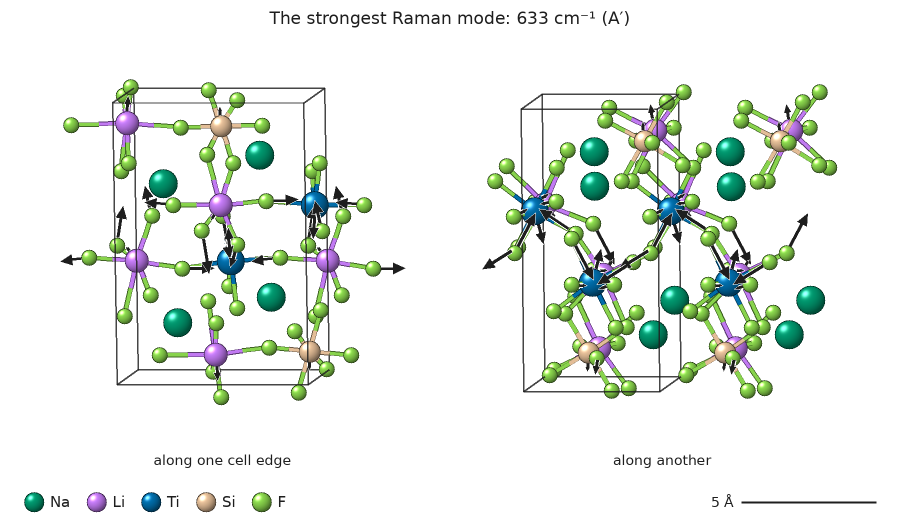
The strongest Raman mode of polymorph S40 of Na2Li2TiSiF12, at 633 cm⁻¹ (A′). Its kinetic energy and motion: F 76%, Ti 20%. The arrows give the atoms' displacements, much enlarged and seen along two edges of the cell. Those under 15% of the largest are left out.

With each line a Lorentzian of 6 cm⁻¹, an assumed width, the spectrum's peaks are as follows, in % of the tallest.

| cm⁻¹ | Height |
| --- | --- |
| 86 | 3.0 |
| 100 | 4.6 |
| 118 | 3.9 |
| 122 | 4.1 |
| 136 | 4.9 |
| 144 | 3.0 |
| 157 | 4.5 |
| 170 | 2.1 |
| 179 | 3.3 |
| 186 | 4.3 |
| 194 | 3.9 |
| 206 | 7.1 |
| 222 | 3.8 |
| 234 | 4.5 |
| 262 | 21.4 |
| 272 | 6.2 |
| 282 | 8.3 |
| 297 | 13.6 |
| 307 | 45.7 |
| 312 | 53.3 |
| 325 | 25.3 |
| 347 | 4.1 |
| 352 | 3.7 |
| 368 | 4.6 |
| 372 | 5.4 |
| 381 | 3.4 |
| 403 | 9.2 |
| 412 | 12.9 |
| 425 | 5.3 |
| 463 | 5.9 |
| 480 | 6.4 |
| 487 | 6.0 |
| 493 | 4.7 |
| 508 | 3.8 |
| 565 | 1.9 |
| 588 | 10.4 |
| 614 | 84.2 |
| 634 | 100.0 |
| 664 | 57.4 |
| 714 | 0.7 |
| 730 | 0.6 |
| 765 | 1.8 |
| 777 | 0.5 |

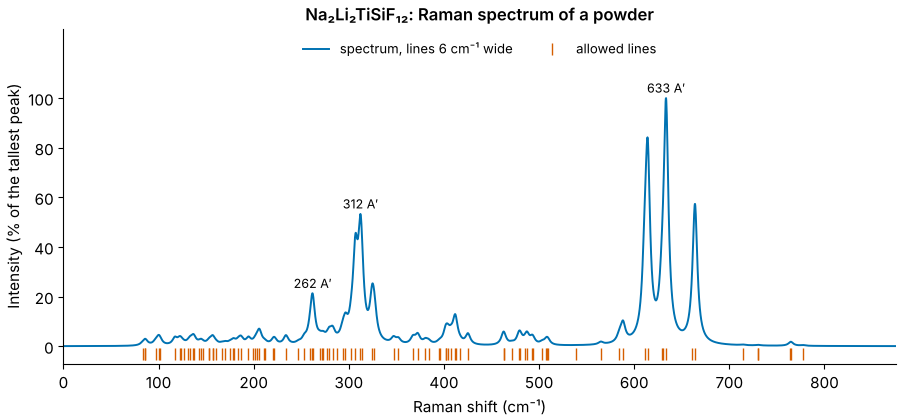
The Stokes Raman spectrum of a powder of polymorph S40 of Na2Li2TiSiF12, for a laser at 532 nm and 300 K, with resonance left out, with an assumed width of 6 cm⁻¹. The ticks mark every real line that symmetry allows.

## Error bars

The program's bound of 0.105 Å² is 4% of the largest slope, 2.7 Å². An area goes as a slope's square, so the strongest lines' areas are within about 8%, and weak lines' less well.

The error bars are numerical, and rounded up. They leave out the functional's own error, which is usually the larger, and all effects of temperature.

```
Our DFT code, r²SCAN, the Raman tensors by third-order perturbation theory: 36 atoms (Pc at rest), 3×2×2 k-points, 500 eV, 121 s on one NVIDIA H100 GPU
```

## Limits

The polarisability is the static one. Widths are assumed, and overtones and longitudinal lines are left out.
